# Thermoelectric transport: CoSn4S2N2O12, polymorph S6

The bands are VASP's, in r²SCAN, with a Hubbard U where the polymorph has one.

The nominal charges in CoSn4S2N2O12 are Co +2, Sn +4, S +6, N -3 and O -2.

## Thermoelectric transport in CoSn4S2N2O12 (S6)

The values are those of state S6, which stands for the polymorph. The bands, and any rates of scattering, are those of the calculation of the carriers.

### From the bands alone

The Seebeck coefficient S is the mean entropy that a carrier takes with it, over its charge. It depends on how the time between collisions changes with energy, and not on its size, so with few carriers, all of one kind, the bands nearly settle it. Rigid bands are filled to each doping. Two simple models show how much it hangs on the scattering: one time for all carriers, and a rate in proportion to the density of states, as sound waves give. σ/τ is the conductivity for each second of that one time. A mean S is tr(σS)/tr σ, in which each direction counts by its conductivity, so off-diagonal terms can put it outside the three entries shown. The second model's rate can turn the sign of S, which is that model's doing and no prediction. Where heat excites about as many carriers as the doping gives, electrons and holes cancel in S, which then hangs on the gap and on the ratio of their times.

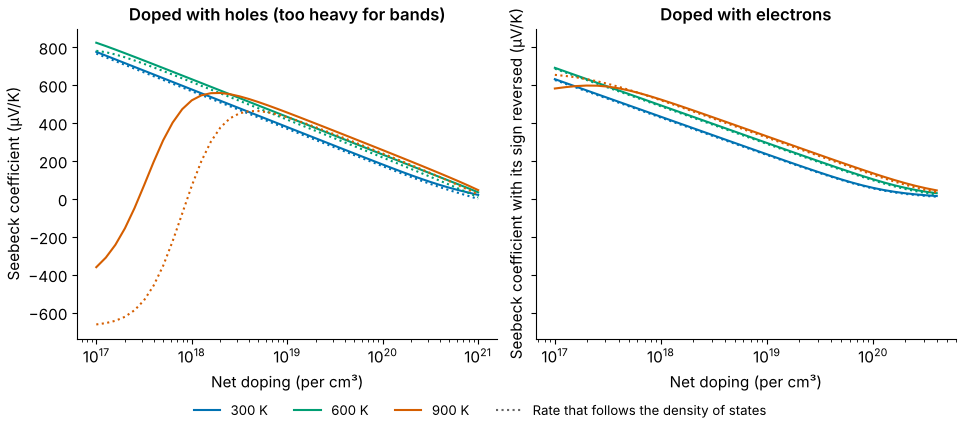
The Seebeck coefficient of CoSn4S2N2O12 (S6) from its bands alone, for grains side by side. Solid lines give every carrier the same time between collisions, and dotted ones a rate of scattering in proportion to the density of states. Where the carriers are too heavy for bands, the values are only formal.

With holes, which are too heavy for band transport, so that these are formal values, BoltzTraP2's sums give the following, with S in μV/K:

| T (K) | Net doping per cm³ | Fermi level into the band (eV) | S xx | S yy | S zz | Mean S | Mean S in the second model | σ/τ (S/(m s)) |
| --- | --- | --- | --- | --- | --- | --- | --- | --- |
| 300 | 10¹⁷ | −0.182 | +775 | +775 | +671 | +775 | +766 | 9.19×10¹⁴ |
| 300 | 3×10¹⁷ | −0.154 | +680 | +680 | +577 | +680 | +671 | 2.76×10¹⁵ |
| 300 | 10¹⁸ | −0.122 | +577 | +577 | +473 | +577 | +567 | 9.19×10¹⁵ |
| 300 | 3×10¹⁸ | −0.094 | +482 | +482 | +378 | +482 | +473 | 2.76×10¹⁶ |
| 300 | 10¹⁹ | −0.062 | +378 | +378 | +274 | +378 | +369 | 9.18×10¹⁶ |
| 300 | 3×10¹⁹ | −0.031 | +284 | +284 | +180 | +284 | +275 | 2.74×10¹⁷ |
| 300 | 10²⁰ | +0.008 | +181 | +181 | +81 | +181 | +172 | 9.01×10¹⁷ |
| 300 | 3×10²⁰ | +0.064 | +92 | +93 | +66 | +93 | +82 | 2.57×10¹⁸ |
| 300 | 10²¹ | +0.194 | +19 | +21 | +80 | +20 | −1 | 6.39×10¹⁸ |
| 600 | 10¹⁷ | −0.403 | +821 | +824 | +784 | +823 | +781 | 8.21×10¹⁴ |
| 600 | 3×10¹⁷ | −0.346 | +733 | +734 | +706 | +734 | +716 | 2.46×10¹⁵ |
| 600 | 10¹⁸ | −0.283 | +630 | +631 | +604 | +630 | +616 | 8.19×10¹⁵ |
| 600 | 3×10¹⁸ | −0.226 | +535 | +536 | +510 | +536 | +521 | 2.45×10¹⁶ |
| 600 | 10¹⁹ | −0.164 | +431 | +433 | +408 | +432 | +417 | 8.17×10¹⁶ |
| 600 | 3×10¹⁹ | −0.105 | +336 | +338 | +318 | +337 | +322 | 2.44×10¹⁷ |
| 600 | 10²⁰ | −0.035 | +232 | +234 | +234 | +233 | +218 | 7.98×10¹⁷ |
| 600 | 3×10²⁰ | +0.044 | +137 | +139 | +196 | +138 | +121 | 2.25×10¹⁸ |
| 600 | 10²¹ | +0.182 | +31 | +36 | +189 | +34 | +8 | 5.44×10¹⁸ |
| 900 | 10¹⁷ | −0.595 | −415 | −325 | −652 | −361 | −663 | 5.00×10¹⁵ |
| 900 | 3×10¹⁷ | −0.545 | −35 | +88 | −383 | +42 | −549 | 4.34×10¹⁵ |
| 900 | 10¹⁸ | −0.461 | +492 | +534 | +419 | +519 | +68 | 7.67×10¹⁵ |
| 900 | 3×10¹⁸ | −0.376 | +539 | +546 | +687 | +543 | +446 | 2.10×10¹⁶ |
| 900 | 10¹⁹ | −0.283 | +454 | +455 | +640 | +455 | +430 | 6.90×10¹⁶ |
| 900 | 3×10¹⁹ | −0.195 | +360 | +362 | +556 | +361 | +343 | 2.05×10¹⁷ |
| 900 | 10²⁰ | −0.096 | +256 | +257 | +471 | +257 | +239 | 6.69×10¹⁷ |
| 900 | 3×10²⁰ | +0.008 | +159 | +160 | +417 | +160 | +140 | 1.87×10¹⁸ |
| 900 | 10²¹ | +0.166 | +46 | +46 | +377 | +46 | +22 | 4.46×10¹⁸ |

With four different tenths of the k-points left out of the fit, the mean S at 300 K and 10¹⁹ holes per cm³ is +378.3, +378.2, +378.2 and +378.2.

With electrons, BoltzTraP2's sums give the following, with S in μV/K:

| T (K) | Net doping per cm³ | Fermi level into the band (eV) | S xx | S yy | S zz | Mean S | Mean S in the second model | σ/τ (S/(m s)) |
| --- | --- | --- | --- | --- | --- | --- | --- | --- |
| 300 | 10¹⁷ | −0.138 | −631 | −631 | −662 | −631 | −626 | 4.97×10¹⁵ |
| 300 | 3×10¹⁷ | −0.109 | −536 | −537 | −567 | −536 | −532 | 1.49×10¹⁶ |
| 300 | 10¹⁸ | −0.078 | −432 | −433 | −464 | −433 | −428 | 4.97×10¹⁶ |
| 300 | 3×10¹⁸ | −0.048 | −337 | −338 | −370 | −338 | −334 | 1.49×10¹⁷ |
| 300 | 10¹⁹ | −0.012 | −234 | −235 | −269 | −235 | −231 | 4.96×10¹⁷ |
| 300 | 3×10¹⁹ | +0.030 | −142 | −143 | −182 | −142 | −139 | 1.48×10¹⁸ |
| 300 | 10²⁰ | +0.122 | −57 | −58 | −96 | −58 | −54 | 4.78×10¹⁸ |
| 300 | 3×10²⁰ | +0.347 | −19 | −20 | −41 | −19 | −16 | 1.30×10¹⁹ |
| 600 | 10¹⁷ | −0.312 | −690 | −691 | −751 | −691 | −686 | 4.86×10¹⁵ |
| 600 | 3×10¹⁷ | −0.255 | −595 | −597 | −657 | −596 | −591 | 1.46×10¹⁶ |
| 600 | 10¹⁸ | −0.193 | −492 | −493 | −553 | −493 | −488 | 4.85×10¹⁶ |
| 600 | 3×10¹⁸ | −0.135 | −397 | −399 | −459 | −398 | −393 | 1.46×10¹⁷ |
| 600 | 10¹⁹ | −0.068 | −293 | −295 | −355 | −294 | −289 | 4.84×10¹⁷ |
| 600 | 3×10¹⁹ | +0.002 | −199 | −201 | −261 | −200 | −195 | 1.44×10¹⁸ |
| 600 | 10²⁰ | +0.116 | −102 | −104 | −160 | −103 | −97 | 4.69×10¹⁸ |
| 600 | 3×10²⁰ | +0.345 | −38 | −40 | −87 | −39 | −32 | 1.28×10¹⁹ |
| 900 | 10¹⁷ | −0.455 | −597 | −571 | −716 | −582 | −654 | 9.04×10¹⁵ |
| 900 | 3×10¹⁷ | −0.405 | −597 | −591 | −686 | −593 | −609 | 1.65×10¹⁶ |
| 900 | 10¹⁸ | −0.321 | −523 | −524 | −601 | −523 | −520 | 4.81×10¹⁶ |
| 900 | 3×10¹⁸ | −0.235 | −431 | −433 | −509 | −432 | −426 | 1.42×10¹⁷ |
| 900 | 10¹⁹ | −0.138 | −328 | −330 | −405 | −329 | −323 | 4.73×10¹⁷ |
| 900 | 3×10¹⁹ | −0.040 | −234 | −236 | −310 | −235 | −228 | 1.41×10¹⁸ |
| 900 | 10²⁰ | +0.101 | −133 | −135 | −206 | −134 | −127 | 4.59×10¹⁸ |
| 900 | 3×10²⁰ | +0.342 | −56 | −59 | −119 | −58 | −49 | 1.27×10¹⁹ |

With four different tenths of the k-points left out of the fit, the mean S at 300 K and 10¹⁹ electrons per cm³ is −234.6, −234.6, −234.6 and −234.6.

### Limits

The error bar on a Seebeck coefficient from the bands alone is its largest change when a tenth of the k-points is left out of the fit. That covers the sampling alone, and not the functional or the model. Along [0 −1 2] the electrons' mass is over 3, so their motion that way would be by hopping, and band transport's values along it aren't to be believed. U − J is 2.4 eV on Co d, as fixed by matching HSE06's moment in this compound. The moments were started opposed, as in the lowest of the calculated orders that fit this cell, and the cell ended with 0.0 μB. That state is kept at every temperature. Any open shell's filling is the one in which the run settled, and wasn't compared with others. No power factor is given. Moments that heat has disordered would scatter the carriers and change their bands, which this calculation leaves out. The holes are so heavy that they may hop, and the Seebeck coefficient of a band then doesn't apply. The bands are taken as rigid, and as they are at 0 K. Whether the crystal can be doped so far, or survives these temperatures, isn't decided here.
